# Isotope shifts of the vibrations: LiPa2Cr6CuO24, polymorph S134

The nominal charges in LiPa2Cr6CuO24 are Li +1, Pa +5, Cr +6, Cu +1 and O -2.

The modes are from r²SCAN+rVV10, in our DFT code.

Changing an isotope changes the masses and leaves the force constants alone, so the shifts show which atoms each line belongs to. The dynamical matrix was built again from the force constants that were calculated for the vibrations at Γ, with each of the elements below in turn given another mass, and modes were paired by the overlap of their eigenvectors. A star marks a pair whose squared overlap is under 0.7, where the new mass mixes neighbouring modes and the shift means little. The masses are physical constants.

| Element | Usual mass (amu) | Substituted mass (amu) |
| --- | --- | --- |
| Li | 6.940 | 6.015 |
| O | 15.999 | 17.999 |
| Cr | 51.996 | 53.939 |
| Cu | 63.546 | 64.928 |

| cm⁻¹ | Symmetry | Li's share (%), and shift with ⁶Li (cm⁻¹) | O's share (%), and shift with ¹⁸O (cm⁻¹) | Cr's share (%), and shift with ⁵⁴Cr (cm⁻¹) | Cu's share (%), and shift with ⁶⁵Cu (cm⁻¹) |
| --- | --- | --- | --- | --- | --- |
| 50.2 | A | 0, 0.00 | 81, -2.38 | 17, -0.15 | 0, 0.00 |
| 57.3 | A | 0, 0.00 | 52, -1.83 | 17, -0.19 | 1, -0.01 |
| 67.0 | A | 1, 0.05 | 51, -2.09 | 16, -0.21 | 15, -0.11 |
| 70.0 | A | 1, 0.05 | 40, -1.65 | 19, -0.24 | 23, -0.17 |
| 74.2 | A | 0, 0.01 | 36, -1.71 | 11, -0.15 | 5, -0.04 |
| 76.7 | A | 0, 0.02 | 75, -3.27 | 12, -0.18 | 2, -0.02 |
| 90.6 | A | 1, 0.05 | 47, -2.96 | 16, -0.27 | 9, -0.09 |
| 91.8 | A | 1, 0.06 | 38, -1.82 | 8, -0.14 | 12, -0.12 |
| 97.2 | A | 0, 0.03 | 63, -3.60 | 22, -0.39 | 2, -0.03 |
| 103.5 | A | 1, 0.05 | 56, -3.90 | 14, -0.28 | 21, -0.23 |
| 105.6 | A | 0, 0.02 | 69, -3.80 | 15, -0.30 | 8, -0.09 |
| 109.5 | A | 0, 0.02 | 40, -2.53 | 15, -0.31 | 10, -0.12 |
| 115.5 | A | 0, 0.02 | 61, -4.14 | 26, -0.55 | 3, -0.04 |
| 118.7 | A | 0, 0.04 | 44, -3.16 | 23, -0.49 | 29, -0.37 |
| 124.1 | A | 1, 0.10 | 63, -4.66 | 15, -0.36 | 9, -0.12 |
| 125.3 | A | 0, 0.03 | 49, -3.68 | 15, -0.34 | 8, -0.11 |
| 128.0 | A | 0, 0.04 | 56, -4.17 | 20, -0.47 | 4, -0.05 |
| 130.8 | A | 1, 0.05 | 53, -3.90 | 26, -0.63 | 11, -0.15 |
| 143.2 | A | 0, 0.01 | 67, -5.74 | 23, -0.63 | 1, -0.02 |
| 146.2 | A | 0, 0.02 | 71, -5.86 | 17, -0.45 | 2, -0.03 |
| 149.0 | A | 0, 0.04 | 67, -5.81 | 19, -0.52 | 3, -0.05 |
| 156.8 | A | 1, 0.12 | 63, -5.73 | 23, -0.66 | 3, -0.05 |
| 162.7 | A | 1, 0.08 | 60, -5.98 | 28, -0.83 | 7, -0.12 |
| 167.4 | A | 0, 0.03 | 73, -7.29 | 18, -0.56 | 1, -0.02 |
| 172.1 | A | 1, 0.07 | 68, -6.56 | 14, -0.44 | 8, -0.15 |
| 177.8 | A | 1, 0.08 | 72, -7.49 | 21, -0.68 | 2, -0.04 |
| 182.5 | A | 0, 0.03 | 74, -7.85 | 13, -0.42 | 6, -0.12 |
| 185.8 | A | 0, 0.03 | 70, -7.60 | 22, -0.78 | 4, -0.08 |
| 192.6 | A | 0, 0.04 | 65, -7.43 | 27, -0.97 | 3, -0.05 |
| 195.9 | A | 0, 0.02 | 67, -7.76 | 24, -0.87 | 3, -0.06 |
| 202.6 | A | 1, 0.08 | 70, -8.25 | 19, -0.72 | 5, -0.12 |
| 211.5 | A | 0, 0.04 | 57, -7.63 | 36, -1.41 | 4, -0.10 |
| 212.7 | A | 1, 0.17 | 71, -8.79 | 21, -0.80 | 4, -0.08 |
| 215.7 | A | 3, 0.35 | 68, -7.79 | 18, -0.69 | 7, -0.16 |
| 228.1 | A | 1, 0.13 | 74, -9.66 | 17, -0.69 | 4, -0.11 |
| 233.9 | A | 3, 0.33 | 79, -10.77 | 12, -0.52 | 1, -0.03 |
| 235.0 | A | 6, 0.87 | 63, -8.66 | 16, -0.71 | 3, -0.08 |
| 242.8 | A | 6, 0.75 | 72, -10.32 | 15, -0.67 | 5, -0.13 |
| 251.6 | A | 1, 0.10 | 85, -12.09 | 12, -0.52 | 0, 0.00 |
| 258.6 | A | 2, 0.26 | 80, -11.84 | 9, -0.43 | 5, -0.14 |
| 263.6 | A | 1, 0.10 | 83, -12.34 | 7, -0.36 | 5, -0.13 |
| 277.3 | A | 9, 0.67 | 61, -10.65 | 14, -0.74 | 11, -0.32 |
| 281.8 | A | 65, 15.14 | 30, -3.77 | 5, -0.23 | 0, 0.00 |
| 314.1 | A | 13, 0.46 | 79, -15.94 | 7, -0.42 | 1, -0.02 |
| 315.4 | A | 21, 3.26* | 70, -13.44* | 8, -0.46 | 1, -0.02 |
| 322.1 | A | 13, 4.06* | 79, -13.94 | 8, -0.45 | 0, -0.01 |
| 327.5 | A | 1, 0.44* | 93, -17.36 | 6, -0.39 | 0, 0.00 |
| 328.0 | A | 1, 0.50* | 93, -17.39 | 6, -0.38 | 0, -0.01 |
| 336.0 | A | 1, 0.12 | 88, -17.08 | 10, -0.61 | 1, -0.04 |
| 341.9 | A | 10, 1.69 | 77, -15.51 | 12, -0.75 | 0, 0.00 |
| 347.7 | A | 17, 2.21* | 75, -16.79* | 6, -0.40 | 1, -0.03 |
| 348.7 | A | 1, 0.01 | 91, -18.31 | 7, -0.45 | 0, 0.00 |
| 349.7 | A | 11, 3.89* | 81, -15.45* | 7, -0.44 | 0, 0.00 |
| 353.2 | A | 7, 1.80* | 84, -17.38 | 9, -0.58 | 0, -0.01 |
| 356.2 | A | 2, 0.30 | 87, -17.65 | 10, -0.70 | 0, -0.01 |
| 359.7 | A | 10, 4.80* | 80, -15.85* | 9, -0.55 | 1, -0.02 |
| 361.5 | A | 9, 1.30* | 80, -16.81* | 10, -0.65 | 0, -0.01 |
| 369.3 | A | 8, 0.91* | 83, -15.98* | 9, -0.60 | 0, 0.00 |
| 370.3 | A | 5, 2.73* | 89, -19.96* | 6, -0.40 | 1, -0.02 |
| 379.0 | A | 2, 0.73 | 80, -17.19 | 18, -1.26 | 0, -0.01 |
| 380.3 | A | 0, 0.23 | 89, -19.54 | 10, -0.65 | 1, -0.03 |
| 385.3 | A | 4, 0.63 | 84, -18.87 | 12, -0.81 | 0, 0.00 |
| 387.3 | A | 3, 0.67 | 84, -18.62 | 13, -0.89 | 0, 0.00 |
| 389.3 | A | 1, 0.33 | 84, -18.80 | 13, -0.93 | 1, -0.04 |
| 392.9 | A | 13, 3.69 | 73, -16.73 | 13, -0.92 | 1, -0.02 |
| 398.4 | A | 2, 0.78 | 84, -19.19 | 14, -1.00 | 0, 0.00 |
| 401.9 | A | 5, 2.74* | 82, -17.71* | 12, -0.91 | 0, 0.00 |
| 402.6 | A | 3, 0.23* | 84, -20.02* | 12, -0.92 | 0, 0.00 |
| 408.8 | A | 7, 1.77* | 82, -19.33 | 10, -0.75 | 0, -0.01 |
| 412.4 | A | 5, 1.84* | 82, -18.67* | 12, -0.91 | 0, -0.02 |
| 414.9 | A | 1, 0.30* | 85, -20.15 | 12, -0.89 | 2, -0.09 |
| 415.7 | A | 3, 3.66* | 84, -18.58* | 13, -0.97 | 0, -0.01 |
| 423.7 | A | 2, 2.47 | 82, -19.52 | 13, -1.02 | 1, -0.05 |
| 435.4 | A | 1, 0.68 | 88, -21.78 | 10, -0.75 | 1, -0.02 |
| 466.3 | A | 0, 0.13 | 80, -21.29 | 19, -1.56 | 0, -0.02 |
| 723.0 | A | 0, 0.01 | 63, -25.70 | 37, -4.84 | 0, 0.00 |
| 730.9 | A | 0, 0.01 | 61, -25.05 | 39, -5.18 | 0, 0.00 |
| 752.0 | A | 0, 0.00 | 59, -24.96 | 41, -5.54 | 0, 0.00 |
| 753.2 | A | 0, 0.01 | 61, -26.22 | 38, -5.20 | 0, 0.00 |
| 771.9 | A | 0, 0.05 | 67, -29.59 | 33, -4.57 | 0, 0.00 |
| 795.6 | A | 0, 0.01 | 74, -33.86 | 26, -3.83 | 0, 0.00 |
| 810.1 | A | 0, 0.02 | 70, -33.30 | 30, -4.44 | 0, 0.00 |
| 814.7 | A | 0, 0.07 | 74, -34.22 | 25, -3.73 | 0, 0.00 |
| 829.4 | A | 0, 0.04 | 65, -30.91 | 35, -5.27 | 0, 0.00 |
| 838.0 | A | 0, 0.23 | 74, -35.18 | 26, -3.89 | 0, 0.00 |
| 854.3 | A | 0, 0.00 | 78, -37.32 | 22, -3.32 | 0, 0.00 |
| 883.9 | A | 0, 0.11 | 80, -41.19 | 19, -3.17 | 0, 0.00 |
| 889.0 | A | 0, 0.01 | 79, -39.04 | 21, -3.30 | 0, 0.00 |
| 908.3 | A | 0, 0.14 | 84, -43.61 | 16, -2.62 | 0, 0.00 |
| 918.3 | A | 0, 0.09 | 75, -39.23 | 25, -4.05 | 0, 0.00 |
| 927.7 | A | 0, 0.08 | 88, -46.47 | 12, -2.10 | 0, 0.00 |
| 940.7 | A | 0, 0.03 | 80, -42.33 | 20, -3.38 | 0, 0.00 |
| 954.8 | A | 0, 0.01 | 75, -40.25 | 25, -4.27 | 0, 0.00 |
| 966.3 | A | 0, 0.04 | 80, -44.41 | 19, -3.50 | 0, 0.00 |
| 978.5 | A | 0, 0.00 | 80, -42.39 | 20, -3.27 | 0, 0.00 |
| 997.8 | A | 0, 0.02 | 75, -41.96 | 25, -4.42 | 0, 0.00 |
| 1011.8 | A | 0, 0.02 | 77, -43.56 | 23, -4.22 | 0, 0.00 |
| 1018.3 | A | 0, 0.11 | 72, -41.20 | 28, -5.11 | 0, 0.00 |
| 1039.3 | A | 0, 0.01 | 71, -41.54 | 29, -5.45 | 0, 0.00 |

For a small change of mass, or a mode that the element dominates, and unless the mode mixes with a near one of its own symmetry, a shift is close to ω[√(1 − s(1 − m/m′)) − 1], where m and m′ are the two masses and s is the element's share of the kinetic energy. That is exact for a diatomic molecule, and for any mode to first order in the change of mass. For the mode at 928 cm⁻¹ (A) with ¹⁸O that is 927.7 × [√(1 − 0.878 × 0.1111) − 1] = -46.41 cm⁻¹, against -46.47 from the whole matrix. The shifts are harmonic, and leave out the change of volume and the disorder of a mixture of isotopes.

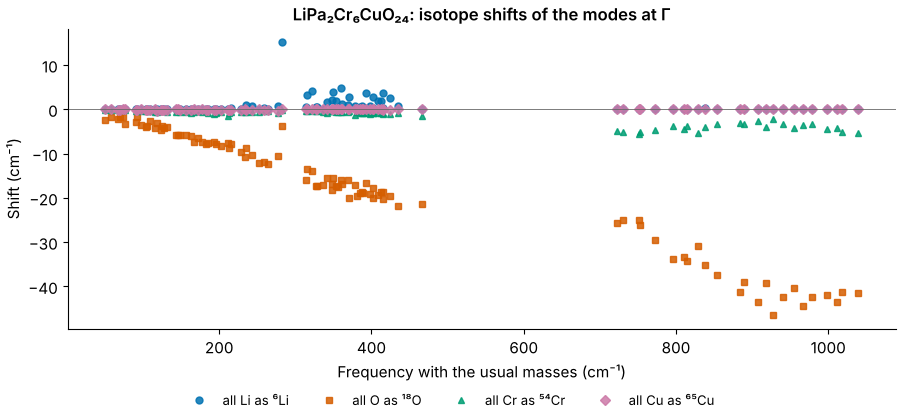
How far each real mode at Γ of polymorph S134 of LiPa2Cr6CuO24 moves when all atoms of one element are given another isotope's mass.
